# The statistical mechanics of Ga2Sb5F21

The nominal charges in Ga2Sb5F21 are Ga +3, Sb +3 and F -1. This works out the orderings within each of its polymorphs, which polymorph is lowest at each temperature, and whether it would split into other compounds. These energies come from a learned interatomic potential, not from DFT, and are for static structures at zero pressure. Heights are in meV per atom above the lowest state that the search found. A structure is given by its space group, its conventional cell in Å and degrees, and one atom of each site, with its Wyckoff position and fractional coordinates. Wave vectors and meshes refer to the primitive cell that was calculated, which isn't always the one printed. An atom's neighbours are those within 1.2 times the distance of its nearest, with each distance scaled by the two atoms' covalent radii, and any within the sum of those radii.

## Exchanges

The energy in eV to exchange two atoms and relax, from the cheapest to the dearest exchange tried:
In S1, in a cell of 56 atoms: Ga with Sb, 1.22 to 5.11.
In S2, in a cell of 56 atoms: Ga with Sb, 1.14 to 1.90.
In S3, in a cell of 56 atoms: Ga with Sb, 0.81 to 1.99.
In S4, in a cell of 56 atoms: Ga with Sb, 1.45 to 1.96.
In S5, in a cell of 56 atoms: Ga with Sb, 1.11 to 5.30.
In S6, in a cell of 56 atoms: Ga with Sb, 1.05 to 5.17.
In S7, in a cell of 56 atoms: Ga with Sb, 1.26 to 2.11.
In S8, in a cell of 56 atoms: Ga with Sb, 1.24 to 2.18.
In S9, in a cell of 56 atoms: Ga with Sb, 0.89 to 2.30.
In S10, in a cell of 56 atoms: Ga with Sb, 1.29 to 2.19.
In S11, in a cell of 56 atoms: Ga with Sb, 1.28 to 5.37.
In S12, in a cell of 56 atoms: Ga with Sb, 0.88 to 1.37.

## Competing phases

30 phases of these elements were relaxed in the same potential. They are known or predicted structures, some with an element swapped. The lowest mixture of them with the composition Ga2Sb5F21, by shares of the atoms, with formation energies in eV per atom:
0.2857 of GaF3 (R-3c), -2.9117
0.7143 of SbF3 (Ama2), -2.3927
The mixture's formation energy is -2.5410 and that of the lowest state of Ga2Sb5F21 is -2.5091 eV per atom, so the crystal lies 31.8 meV/atom above the mixture at 0 K, without zero-point energy. At 0 K in this potential, Ga2Sb5F21 is unstable against decomposition into GaF3 and SbF3. A competing phase that the list lacks would raise that height.

Other phases, with the space group that each started in, its formation energy in eV per atom and its height in meV per atom above that mixture's plane, which isn't unique, as the mixture has fewer phases than elements:
Sb (R-3m) 0.000, 0
SbF3 (Pnma) -2.383, +10
GaF3 (Cmcm) -2.899, +12
SbF3 (Pna21) -2.380, +13
GaF3 (P4/mbm) -2.885, +27
Sb (Pm-3m) 0.044, +44
Sb (Pmma) 0.044, +44
Sb2F7 (P21/m) -2.396, +85
Sb4F15 (Pca21) -2.388, +131
Sb11F43 (P21/c) -2.383, +157
SbF4 (P21/c) -2.380, +172
Sb7F29 (P21/c) -2.367, +203
SbF5 (I4/m) -2.298, +361
SbF5 (C2/c) -2.294, +365
SbF5 (P-1) -2.294, +365
SbF5 (P21/c) -2.286, +372
GaSb (F-43m) -0.219, +819
GaSb (P63mc) -0.208, +830
SbF6 (P212121) -1.904, +831
Sb2F13 (P-1) -1.749, +1016
Ga (Cmce) 0.000, +2076
Ga (I4/mmm) 0.017, +2093
Ga (Cmcm) 0.020, +2096
Ga (Cmcm) 0.021, +2097
F2 (C2/c) 0.000, +3190
F2 (Cmce) 0.001, +3191
F2 (C2/m) 0.002, +3192

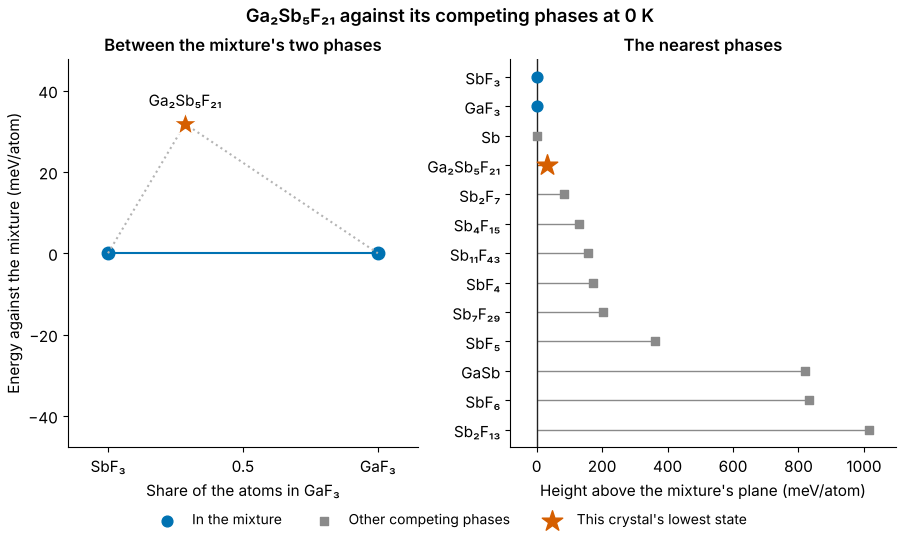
At 0 K the lowest state of Ga2Sb5F21 lies 31.8 meV/atom above the lowest mixture of the competing phases that were tried, which by shares of the atoms is 71% SbF3 and 29% GaF3. On the right, the lowest form of each nearby phase is set against a plane through the mixture's energies. With fewer phases than elements that plane isn't unique, so the other phases' heights depend on its choice.

## The polymorphs against temperature

A polymorph is one ordered structure, or one framework with all its orderings, and states of nearly the same structure count as one. Its free energy is its static energy, with the free energy of its own orderings if it has any, plus harmonic vibrations, which for a framework are interpolated between those of up to three orderings. The symmetry copies of a framework's lowest ordering don't count as entropy in it. Polymorphs don't mix: at each temperature the crystal takes the one of lowest free energy. The harmonic estimate flatters floppy frameworks, above all when hot, and knows nothing of melting. Orderings are worked out for only a few frameworks at most, so any other polymorph has no entropy of mixing, and its free energy is an upper bound.

The polymorphs in order of free energy at 300 K, with the space group (at a tolerance of its own, so it can differ from the other tables') and the volume in Å³/atom of the lowest state, and the energy in meV per atom above the products: static, and then the free energy at 100, 300, 600 and 900 K:
S4, P1, 15.00: +33.5; +33.9, +34.0, +41.8, +131.4
S1, C2, 14.64: +31.8; +32.7, +34.3, +44.2, +135.9
S2, P1, 14.48: +33.0; +33.4, +34.3, +43.0, +133.7
S7, P1, 15.13: +34.6; +34.6, +34.5, +41.8, +131.0
S8, P1, 15.16: +35.2; +35.6, +35.7, +43.2, +132.8
S23, P1, 15.24: +37.1; +36.7, +35.9, +42.0, +130.1
S10, P1, 15.52: +35.3; +35.9, +35.9, +43.6, +133.2
S18, P1, 15.57: +36.6; +36.7, +36.0, +42.6, +131.1
S3, P1, 15.03: +33.5; +34.6, +36.2, +46.3, +138.2
S6, P1, 14.55: +34.3; +35.0, +36.3, +45.7, +137.0
S22, P1, 15.19: +37.0; +36.9, +36.6, +43.5, +132.4
S5, P1, 15.03: +33.6; +34.9, +36.6, +46.7, +138.8
S21, P1, 15.50: +36.6; +37.0, +36.6, +43.8, +132.8
S9, P1, 15.04: +35.2; +35.7, +36.8, +45.8, +136.7
S13, P1, 14.98: +36.0; +36.6, +36.9, +44.9, +134.9
S45, P1, 15.92: +38.0; +38.0, +37.2, +43.5, +131.8
S11, P1, 14.86: +35.9; +36.6, +37.3, +45.9, +136.4
S64, P1, 15.31: +38.8; +38.3, +37.3, +43.2, +130.9
S96, P1, 15.19: +39.7; +39.0, +37.6, +42.9, +130.1
S69, P1, 15.75: +39.0; +38.8, +37.9, +43.9, +131.9
S114, P1, 15.64: +40.1; +39.5, +38.1, +43.3, +130.4
S146, P1, 15.30: +40.6; +39.9, +38.4, +43.4, +130.3
S185, P1, 15.70: +41.2; +40.6, +38.9, +43.7, +130.5
S271, P1, 16.31: +42.3; +41.6, +40.0, +45.0, +131.9
S405, P1, 16.27: +43.7; +42.8, +40.5, +44.6, +130.5 (soft modes, so its free energy is rough)
S444, P1, 16.52: +44.0; +43.3, +40.7, +44.3, +130.0 (soft modes, so its free energy is rough)
S372, P1, 15.57: +43.4; +43.0, +40.9, +45.5, +131.9 (soft modes, so its free energy is rough)
S489, P1, 16.09: +44.2; +43.6, +41.0, +44.6, +130.2 (its lowest state is S475; soft modes, so its free energy is rough)
S486, P1, 16.35: +44.3; +43.6, +41.0, +44.6, +130.2 (soft modes, so its free energy is rough)
S601, P1, 16.30: +45.4; +44.8, +42.0, +45.4, +130.8 (soft modes, so its free energy is rough)
S677, P1, 16.08: +46.1; +45.6, +43.2, +47.1, +133.1 (soft modes, so its free energy is rough)
S605, P1, 15.91: +45.4; +45.1, +44.1, +50.1, +138.0
S870, P1, 14.97: +47.6; +47.8, +48.0, +55.6, +145.2

Would Ga2Sb5F21 split into other compounds? At each temperature in K, its lowest polymorph, that polymorph's free energy in meV per atom above the products', so that it splits where this is positive, and the reaction:
0 (static): S1, +31.8; Ga2Sb5F21 → 2 GaF3 + 5 SbF3
100: S1, +32.7; Ga2Sb5F21 → 2 GaF3 + 5 SbF3
200: S1, +33.5; Ga2Sb5F21 → 2 GaF3 + 5 SbF3
300: S4, +34.0; Ga2Sb5F21 → 2 GaF3 + 5 SbF3
450: S4, +34.2; Ga2Sb5F21 → 2 GaF3 + 5 SbF3
600: S4, +41.8; Ga2Sb5F21 → 2 GaF3 + 5 SbF3 (gas)
750: S23, +86.5; Ga2Sb5F21 → 2 GaF3 + 5 SbF3 (gas)
900: S444, +130.0; Ga2Sb5F21 → 2 GaF3 + 5 SbF3 (gas)

In this potential, at 100, 200, 300 and 450 K Ga2Sb5F21 is unstable, and would split into GaF3 and SbF3; at 600, 750 and 900 K it is unstable, and would split into GaF3 and SbF3 gas. The products are the lowest mixture of the competing phases at each temperature, as ordered harmonic solids or ideal gases at 1 bar. There are no liquids, so a temperature at which a gas appears is rough. They form no solid solutions, which flatters a hot crystal. Nothing here says how fast it would split. SbF3 had over 1% of imaginary modes in a small supercell, which were counted as real, so the products' free energy is rough.

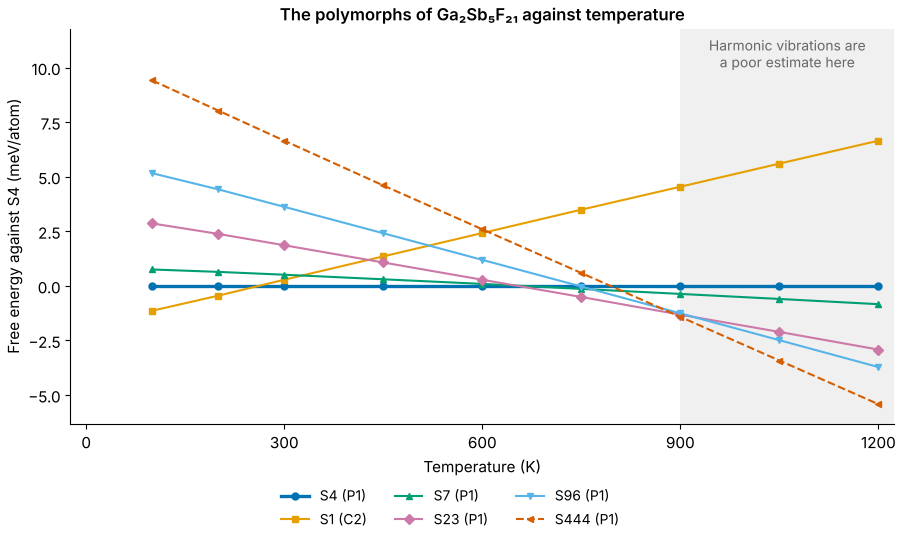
The free energies of the 6 polymorphs that come nearest to the lowest at some temperature up to 900 K, each with harmonic vibrations and any orderings of its own. The lowest is S1 from 100 to 200 K, S4 from 300 to 600 K, S23 at 750 K and S444 at 900 K. The next is S1 at 300 K, 0.3 meV/atom higher, and S23 at 900 K, 0.1 meV/atom higher. Dashed lines are rough: S444 owes much to soft modes, where the harmonic estimate is poor.

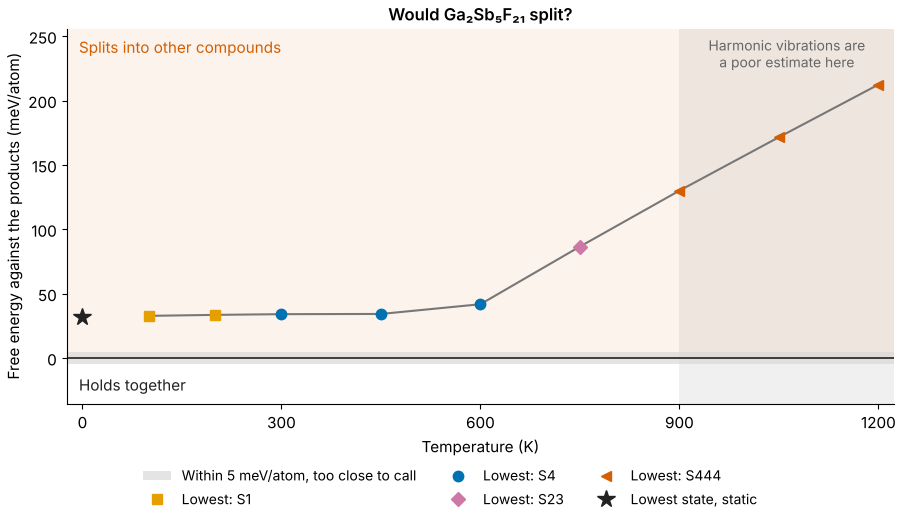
The free energy of the lowest polymorph against the lowest products at each temperature, in the learned potential with harmonic vibrations on both sides. It lies at +34.0 meV/atom at 300 K and +130.0 at 900 K. S444 owes much to soft modes, where the harmonic estimate is poor. The products are GaF3 and SbF3 at 300 K, and GaF3 and SbF3 gas at 900 K. They form no solid solutions, and nothing is allowed to melt.
